# The electronic properties of each polymorph of Sr5Ge2Cl2

The nominal charges in Sr5Ge2Cl2 are Sr +2, Ge -4 and Cl -1. A search with a learned interatomic potential found its low states, of which a few were chosen to stand for the rest. The states were relaxed in DFT (VASP 6.6.1, r²SCAN+rVV10, PAW, a cutoff of 600 eV, no spin-orbit coupling and no U), keeping their symmetry. They were picked by the potential's energies, as the lowest states of the close polymorphs and of some unlike ones, so some low states are left out. The relaxations used a coarser k-mesh than the final energies and bands. A structure is given by its space group, its conventional cell in Å and degrees, and one atom of each site, with its Wyckoff position and fractional coordinates. Wave vectors and meshes refer to the primitive cell that was calculated, which isn't always the one printed. An atom's neighbours are those within 1.2 times the distance of its nearest, with each distance scaled by the two atoms' covalent radii, and any within the sum of those radii.

The states, with their space group (at a looser tolerance than in the listed structures), their energy in meV per atom above the lowest in DFT and in the learned potential, their volume in Å³/atom, and their r²SCAN+rVV10 gap in eV:
S3 (an ordered state of polymorph S1), P21/c: 0.0, +1.3, 30.96, 0.40 (0.75 in the hybrid)
S1 (an ordered state), Pcca: 0.0, 0.0, 30.96, 0.40 (0.74 in the hybrid)
S16 (an ordered state), Iba2: +3.7, +3.9, 30.80, 0.61 (0.94 in the hybrid)
S9 (an ordered state), P1: +3.9, +2.8, 31.05, 0.52 (0.86 in the hybrid)
S5 (an ordered state), Cc: +5.1, +2.2, 31.18, 0.54 (0.87 in the hybrid)
S17 (an ordered state), P1: +5.4, +4.0, 30.99, 0.59 (0.92 in the hybrid)
S6 (an ordered state), P1: +5.6, +2.4, 31.21, 0.52 (0.85 in the hybrid)
S4 (an ordered state of polymorph S10), P21/c: +5.7, +1.9, 31.32, 0.49 (0.84 in the hybrid)
S10 (an ordered state), P21: +5.7, +2.8, 31.28, 0.49 (0.83 in the hybrid)
S11 (an ordered state), P1: +5.9, +3.2, 31.24, 0.50 (0.83 in the hybrid)
S7 (an ordered state), P1: +6.9, +2.7, 31.36, 0.50 (0.83 in the hybrid)
S76 (an ordered state), P2/c: +28.5, +26.6, 31.67, 0.23
S207 (an ordered state), P21/m: +36.9, +36.5, 31.04, 0.40 (0.81 in the hybrid)
S94 (an ordered state), Pnma: +38.8, +28.9, 30.98, 0.46 (0.86 in the hybrid)
The hybrid's share of exact exchange is 1/ε∞. For S1, S94, S207, S11, S4, S10, S6, S7, S5, S9, S17 and S16 it was taken from another low structure's ε∞. Any other ordering takes its framework's.

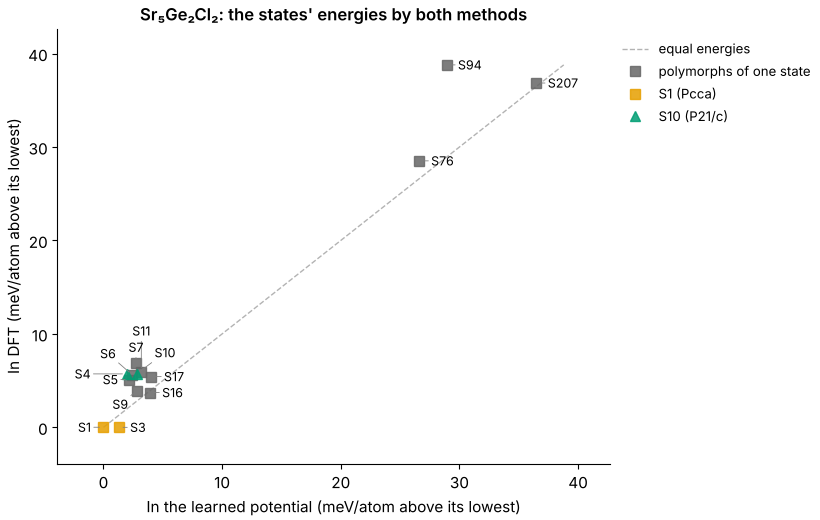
The static energies of the 14 states relaxed in r²SCAN+rVV10 against the learned potential's, by polymorph. DFT puts S3 lowest, and the potential's lowest of these, S1, 0.0 meV/atom above it. After a common shift the two differ by 2.6 meV/atom, as a root mean square.

## Each polymorph's properties

The polymorphs' properties are for static structures, with no thermal expansion and no shift of the gap by vibrations.

Polymorph S1, which is taken as one ordered structure, from its state S3:
volume: 30.96 Å³/atom
r²SCAN+rVV10 gap: 0.403 eV
r²SCAN+rVV10 direct gap: 0.403 eV
gap in the hybrid: 0.746 eV
mean inverse hole mass: 2.59 per electron mass
mean inverse electron mass: 4.16 per electron mass
framework's ε∞: 10.03

Polymorph S16, which is taken as one ordered structure:
volume: 30.80 Å³/atom
r²SCAN+rVV10 gap: 0.608 eV
r²SCAN+rVV10 direct gap: 0.705 eV
gap in the hybrid: 0.936 eV
mean inverse hole mass: 1.66 per electron mass
mean inverse electron mass: 4.24 per electron mass

Polymorph S9, which is taken as one ordered structure:
volume: 31.05 Å³/atom
r²SCAN+rVV10 gap: 0.516 eV
r²SCAN+rVV10 direct gap: 0.516 eV
gap in the hybrid: 0.860 eV
mean inverse hole mass: 1.78 per electron mass
mean inverse electron mass: 4.16 per electron mass

Polymorph S5, which is taken as one ordered structure:
volume: 31.18 Å³/atom
r²SCAN+rVV10 gap: 0.537 eV
r²SCAN+rVV10 direct gap: 0.537 eV
gap in the hybrid: 0.867 eV
mean inverse hole mass: 3.40 per electron mass
mean inverse electron mass: 5.10 per electron mass

Polymorph S17, which is taken as one ordered structure:
volume: 30.99 Å³/atom
r²SCAN+rVV10 gap: 0.586 eV
r²SCAN+rVV10 direct gap: 0.586 eV
gap in the hybrid: 0.918 eV
mean inverse hole mass: 1.71 per electron mass
mean inverse electron mass: 4.21 per electron mass

Polymorph S6, which is taken as one ordered structure:
volume: 31.21 Å³/atom
r²SCAN+rVV10 gap: 0.523 eV
r²SCAN+rVV10 direct gap: 0.523 eV
gap in the hybrid: 0.854 eV
mean inverse hole mass: 3.57 per electron mass
mean inverse electron mass: 5.25 per electron mass

Polymorph S10, which is taken as one ordered structure:
volume: 31.28 Å³/atom
r²SCAN+rVV10 gap: 0.489 eV
r²SCAN+rVV10 direct gap: 0.489 eV
gap in the hybrid: 0.825 eV
mean inverse hole mass: 3.81 per electron mass
mean inverse electron mass: 5.45 per electron mass

Polymorph S11, which is taken as one ordered structure:
volume: 31.24 Å³/atom
r²SCAN+rVV10 gap: 0.496 eV
r²SCAN+rVV10 direct gap: 0.496 eV
gap in the hybrid: 0.830 eV
mean inverse hole mass: 3.91 per electron mass
mean inverse electron mass: 5.60 per electron mass

Polymorph S7, which is taken as one ordered structure:
volume: 31.36 Å³/atom
r²SCAN+rVV10 gap: 0.500 eV
r²SCAN+rVV10 direct gap: 0.500 eV
gap in the hybrid: 0.827 eV
mean inverse hole mass: 3.60 per electron mass
mean inverse electron mass: 5.40 per electron mass

Polymorph S76, which is taken as one ordered structure:
volume: 31.67 Å³/atom
r²SCAN+rVV10 gap: 0.227 eV
r²SCAN+rVV10 direct gap: 0.542 eV
mean inverse hole mass: 0.45 per electron mass
mean inverse electron mass: 1.59 per electron mass

Polymorph S207, which is taken as one ordered structure:
volume: 31.04 Å³/atom
r²SCAN+rVV10 gap: 0.401 eV
r²SCAN+rVV10 direct gap: 0.426 eV
gap in the hybrid: 0.808 eV
mean inverse hole mass: 0.97 per electron mass
mean inverse electron mass: 3.10 per electron mass

Polymorph S94, which is taken as one ordered structure:
volume: 30.98 Å³/atom
r²SCAN+rVV10 gap: 0.460 eV
r²SCAN+rVV10 direct gap: 0.460 eV
gap in the hybrid: 0.860 eV
mean inverse hole mass: 3.22 per electron mass
mean inverse electron mass: 3.41 per electron mass

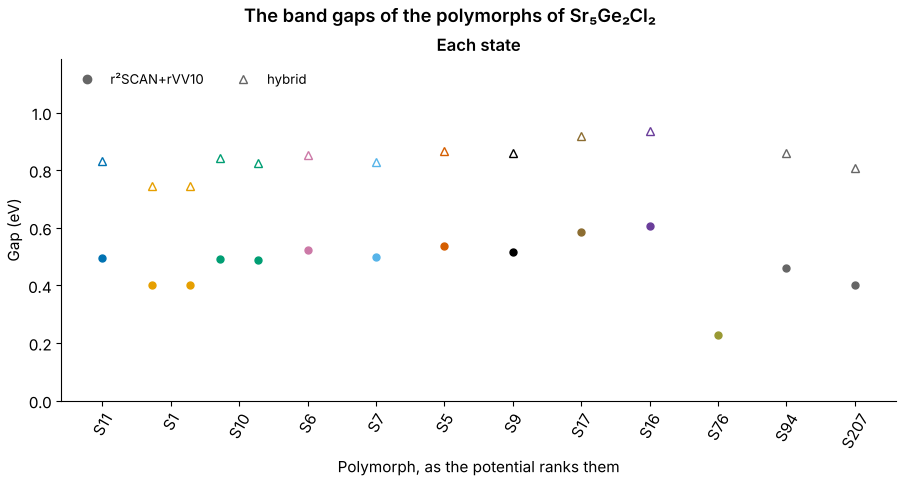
The gaps of each polymorph's states that have DFT, with the hybrid's as triangles; in r²SCAN+rVV10 S11 has 0.50 eV.

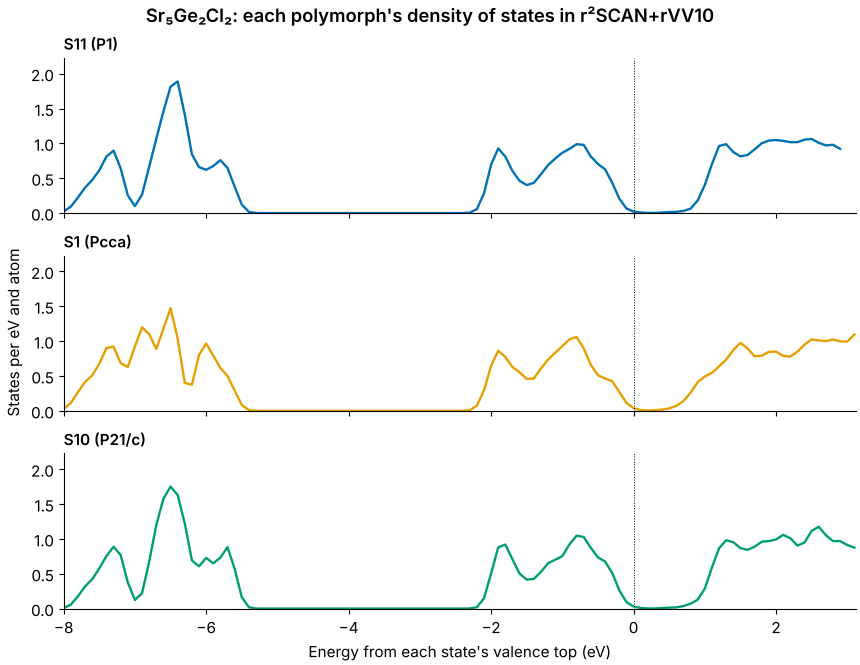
The density of states of S11, S1 and S10, the lowest 3 polymorphs in the potential at 300 K that have DFT. Each state's valence top is put at 0, and each is smeared by 0.1 eV.
